# Growing a film: the amorphous limit and substrates: LuTiFeIrPt, polymorph F3

LuTiFeIrPt is treated as an alloy, with no charges.

Five copies of S1, of 100 atoms each, were melted in the learned potential at 3200 K, which is superheated and no melting point, and held there for 8 ps. Each liquid was relaxed as it stood, and also cooled from 2400 to 640 K at 55 K/ps and then relaxed.

To melt it, the crystal was expanded and heated in steps. The slowest element's mean square displacement in each step, as the median of the five, and then in each held liquid over its second half:
```
1200 K  0.23 Å²
1600 K  0.57 Å²
2000 K  1.15 Å²
2500 K  2.97 Å²
3200 K  6.18 Å²
in the liquids: 9.2 12.0 11.7 8.7 8.5 Å²
```

Energies in meV/atom at 0 K. Strongest Bragg peak (S1 has 1.00; above 0.5 not counted as a glass).
```
melt  quench   E - E(S1)  V/V(S1)  Bragg peak
   1  at once     +204.1     1.03        0.14
   2  at once     +227.2     1.04        0.11
   3  at once     +234.5     1.04        0.13
   4  at once     +218.4     1.03        0.14
   5  at once     +193.5     1.04        0.12
   1  cooled      +170.0     1.02        0.14
   2  cooled      +182.0     1.03        0.15
   3  cooled      +184.6     1.03        0.13
   4  cooled      +172.2     1.03        0.14
   5  cooled      +203.3     1.03        0.20
at once: 5 glasses, lowest +193.5, mean +215.5, standard deviation 16.7
cooled: 5 glasses, lowest +170.0, mean +182.4, standard deviation 13.2
```

The samples are small and were cooled in picoseconds, so a real amorphous film would lie lower, and the limit is an upper bound. The standard deviation is between melts, and leaves out the error of the potential. Only lattices were compared, with nothing calculated of the interface or of reactions at it. Matches in large cells often arise by chance.

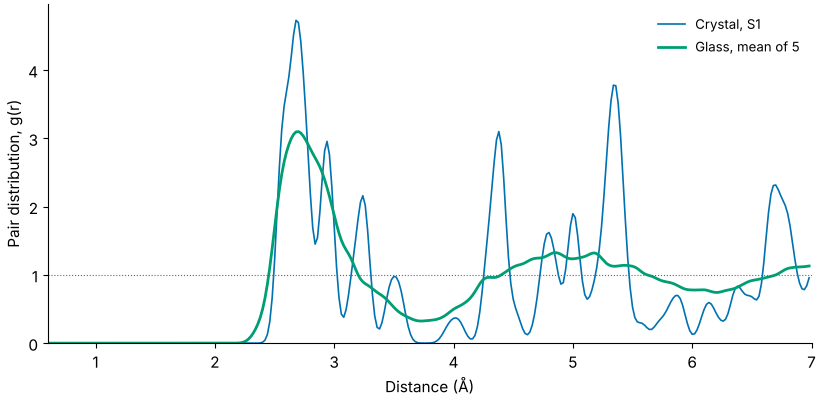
The pair distribution of all atoms in S1 and in the cooled glasses, broadened by 0.05 Å.

Each close polymorph's matches follow. Planes are indexed in the conventional cell on the first line, and a positive strain stretches the film.

```
F2: P2/c, a b c 7.971 4.886 8.323, angles 90.0 90.4 90.0, from DFT, at this ordering's positions with shared sites taken as one
substrate  face        film plane  cells, film:substrate  area (Å²)  film's strains (%)
Pt         (1 1 1)     (1 0 0)                       1:6       40.1  +0.13 -1.52
Al2O3      (0 0 0 1)   (1 0 0)                       1:2       39.1  -1.16 -2.79
Au         (1 1 1)     (1 0 -1)                      1:8       58.3  +2.85 +1.09
ZnO        (0 0 0 1)   (1 0 0)                       2:9       81.4  +0.86 -0.81
KTaO3      (1 1 1)     (1 0 0)                       2:3       82.4  +1.49 -0.19
SrTiO3     (1 1 1)     (1 0 0)                       2:3       78.9  -0.67 -2.32
substrates that match: 8 of 29, the first 6 shown
```

Those substrates' conventional cells, in Å, as relaxed in r²SCAN+rVV10:
```
Cu       Fm-3m     3.561 3.561 3.561
MgO      Fm-3m     4.187 4.187 4.187
InP      F-43m     5.887 5.887 5.887
GaP      F-43m     5.439 5.439 5.439
Si       Fd-3m     5.434 5.434 5.434
CaF2     Fm-3m     5.413 5.413 5.413
Pt       Fm-3m     3.929 3.929 3.929
Al2O3    R-3c      4.750 4.750 12.962
Au       Fm-3m     4.103 4.103 4.103
ZnO      P6_3mc    3.231 3.231 5.201
KTaO3    Pm-3m     3.982 3.982 3.982
SrTiO3   Pm-3m     3.897 3.897 3.897
```
